# Bound pairs of defects: Lu2Cr3I12F3, polymorph S1

The nominal charges in Lu2Cr3I12F3 are Lu +3, Cr +3, I -1 and F -1.

Defects of opposite charge attract, and two antisites that undo each other can sit side by side. So the cheapest neutral exchanges or pairs of vacancies were put in one cell and relaxed, the first on its chosen site and the second on the nearest site of its kind. A vacancy near its own interstitial wasn't tried. Such a pair may heal, but where it doesn't it can be much cheaper than the two apart. Such a cell is neutral, but its dipole still meets its images. That is taken away as for two point charges, of the size that the two have when apart, in the static permittivity, and half of it joins the error bar, taken at their nominal charges if those are larger.

The supercell of 80 atoms, the settings of VASP's r²SCAN+rVV10+U, the formation energy and the crystal's chemical potentials are those of the native point defects. There the perfect cell's energy was −1784.1385 eV, and the band edges gave E_v = 2.044 eV and a gap of 1.25 eV.

## The F-on-I antisite with the I-on-F antisite

The two sites are 3.90 Å apart in the perfect crystal. VASP printed this energy after each step of the relaxation, in eV, and then these last iterations.

```
   1 F= -.17711572E+04 E0= -.17711572E+04  d E =-.172011E-14  mag=    36.0009
   1 F= -.17777684E+04 E0= -.17777684E+04  d E =-.177777E+04  mag=    36.0006
   2 F= -.17797525E+04 E0= -.17797525E+04  d E =-.177975E+04  mag=    35.9998
   3 F= -.17810878E+04 E0= -.17810878E+04  d E =-.178109E+04  mag=    35.9996
   4 F= -.17820686E+04 E0= -.17820686E+04  d E =-.178207E+04  mag=    35.9999
   5 F= -.17829281E+04 E0= -.17829281E+04  d E =-.178293E+04  mag=    36.0003
   6 F= -.17833804E+04 E0= -.17833804E+04  d E =-.178338E+04  mag=    35.9998
   7 F= -.17835804E+04 E0= -.17835804E+04  d E =-.178358E+04  mag=    35.9999
   8 F= -.17836645E+04 E0= -.17836645E+04  d E =-.178366E+04  mag=    36.0001
   9 F= -.17837222E+04 E0= -.17837222E+04  d E =-.178372E+04  mag=    36.0000
  10 F= -.17837380E+04 E0= -.17837380E+04  d E =-.178374E+04  mag=    36.0001
  11 F= -.17837469E+04 E0= -.17837469E+04  d E =-.178375E+04  mag=    35.9999
  12 F= -.17837531E+04 E0= -.17837531E+04  d E =-.178375E+04  mag=    36.0000
  13 F= -.17837554E+04 E0= -.17837554E+04  d E =-.178376E+04  mag=    36.0000
  14 F= -.17837568E+04 E0= -.17837568E+04  d E =-.178376E+04  mag=    36.0000
  15 F= -.17837565E+04 E0= -.17837565E+04  d E =-.178376E+04  mag=    36.0000
  16 F= -.17837575E+04 E0= -.17837575E+04  d E =-.178376E+04  mag=    35.9998
  17 F= -.17837561E+04 E0= -.17837561E+04  d E =-.178376E+04  mag=    36.0000
  18 F= -.17837578E+04 E0= -.17837578E+04  d E =-.178376E+04  mag=    36.0000
   1 F= -.17837567E+04 E0= -.17837567E+04  d E =-.912106E-79  mag=    36.0000

       N       E                     dE             d eps       ncg     rms          rms(c)
...
DAV:   4    -0.178374835685E+04    0.76944E-01   -0.25729E-01  2800   0.331E+00    0.695E-01
DAV:   5    -0.178375664700E+04   -0.82901E-02   -0.10781E-01  2280   0.101E+00    0.502E-01
DAV:   6    -0.178375746707E+04   -0.82007E-03   -0.20421E-02  2912   0.530E-01    0.417E-01
DAV:   7    -0.178375723144E+04    0.23563E-03   -0.43794E-03  2448   0.363E-01    0.311E-01
DAV:   8    -0.178375676242E+04    0.46902E-03   -0.34611E-03  2304   0.210E-01    0.145E-01
DAV:   9    -0.178375666292E+04    0.99504E-04   -0.12075E-03  1928   0.196E-01
   1 F= -.17837567E+04 E0= -.17837567E+04  d E =-.912106E-79  mag=    36.0000

  free  energy   TOTEN  =     -1783.75666292 eV
  energy  without entropy=    -1783.75666292  energy(sigma->0) =    -1783.75666292
```

With the other k-point the same atoms gave this.

```
   1 F= -.17837378E+04 E0= -.17837378E+04  d E =-.458155E-19  mag=    36.0001
```

Among the native defects, the two relaxed states gave these values.

| State | E_defect − E_perfect (eV) | Far atoms' constant (V) | E_corr (eV) | E_f against the pure elements, at E_F = 0 (eV) |
|---|---|---|---|---|
| F-on-I antisite at 0 | 18.468 | 0.000 | 0.000 | −3.02 |
| I-on-F antisite at 0 | −18.067 | 0.000 | 0.000 | 3.42 |

The pair's cell lies −1783.7567 − (−1784.1385) = 0.382 eV from the perfect one, and its largest force ended at 0.065 eV/Å. The relaxation and the second sampling of k took 169 min of wall time on 16 CPU cores. Far apart the two are cheapest at charges 0 and 0, where they cost (18.468) + (0.000) + (−18.067) + (0.000) = 0.401 eV, counting each one's difference and its correction. Their binding energy is 0.401 − (0.382) = 0.02 ± 0.02 eV, where a positive value means that they attract. The error bar covers the k-points, the corrections and the three relaxations, and leaves out strain between images and the functional. An exchange adds and removes nothing, so the pair costs 0.38 eV under any conditions.

## The Cr-on-Lu antisite with the Lu-on-Cr antisite

The two sites are 4.22 Å apart in the perfect crystal. VASP printed this energy after each step of the relaxation, in eV, and then these last iterations.

```
   1 F= -.17812589E+04 E0= -.17812589E+04  d E =-.232182E-11  mag=    36.0000
   1 F= -.17826444E+04 E0= -.17826444E+04  d E =-.178264E+04  mag=    35.9990
   2 F= -.17829287E+04 E0= -.17829287E+04  d E =-.178293E+04  mag=    36.0055
   3 F= -.17831061E+04 E0= -.17831061E+04  d E =-.178311E+04  mag=    35.9998
   4 F= -.17831804E+04 E0= -.17831804E+04  d E =-.178318E+04  mag=    36.0000
   5 F= -.17832034E+04 E0= -.17832034E+04  d E =-.178320E+04  mag=    36.0013
   6 F= -.17832143E+04 E0= -.17832143E+04  d E =-.178321E+04  mag=    35.9999
   7 F= -.17832185E+04 E0= -.17832185E+04  d E =-.178322E+04  mag=    35.9996
   8 F= -.17832210E+04 E0= -.17832210E+04  d E =-.178322E+04  mag=    36.0000
   9 F= -.17832219E+04 E0= -.17832219E+04  d E =-.178322E+04  mag=    36.0003
  10 F= -.17832215E+04 E0= -.17832215E+04  d E =-.178322E+04  mag=    36.0003
  11 F= -.17832219E+04 E0= -.17832219E+04  d E =-.178322E+04  mag=    35.9998
  12 F= -.17832218E+04 E0= -.17832218E+04  d E =-.178322E+04  mag=    35.9999
  13 F= -.17832227E+04 E0= -.17832227E+04  d E =-.178322E+04  mag=    36.0000
   1 F= -.17832224E+04 E0= -.17832224E+04  d E =-.241124E-42  mag=    36.0000

       N       E                     dE             d eps       ncg     rms          rms(c)
...
DAV:   5    -0.178322232804E+04   -0.65744E-02   -0.10200E-01  2296   0.836E-01    0.472E-01
DAV:   6    -0.178322367972E+04   -0.13517E-02   -0.19040E-02  2912   0.450E-01    0.452E-01
DAV:   7    -0.178322352076E+04    0.15896E-03   -0.22203E-03  2048   0.192E-01    0.369E-01
DAV:   8    -0.178322264526E+04    0.87549E-03   -0.25899E-03  2544   0.291E-01    0.163E-01
DAV:   9    -0.178322255752E+04    0.87738E-04   -0.17229E-03  2144   0.216E-01    0.182E-01
DAV:  10    -0.178322242427E+04    0.13326E-03   -0.45359E-04  1200   0.137E-01
   1 F= -.17832224E+04 E0= -.17832224E+04  d E =-.241124E-42  mag=    36.0000

  free  energy   TOTEN  =     -1783.22242427 eV
  energy  without entropy=    -1783.22242427  energy(sigma->0) =    -1783.22242427
```

With the other k-point the same atoms gave this.

```
   1 F= -.17832046E+04 E0= -.17832046E+04  d E =-.111920E-39  mag=    36.0001
```

Among the native defects, the two relaxed states gave these values.

| State | E_defect − E_perfect (eV) | Far atoms' constant (V) | E_corr (eV) | E_f against the pure elements, at E_F = 0 (eV) |
|---|---|---|---|---|
| Cr-on-Lu antisite at 0 | 27.995 | 0.000 | 0.000 | 3.03 |
| Lu-on-Cr antisite at 0 | −27.077 | 0.000 | 0.000 | −2.12 |

The pair's cell lies −1783.2224 − (−1784.1385) = 0.916 eV from the perfect one, and its largest force ended at 0.033 eV/Å. The relaxation and the second sampling of k took 118 min of wall time on 16 CPU cores. Far apart the two are cheapest at charges 0 and 0, where they cost (27.995) + (0.000) + (−27.077) + (0.000) = 0.918 eV, counting each one's difference and its correction. Their binding energy is 0.918 − (0.916) = 0.00 ± 0.02 eV, where a positive value means that they attract. The error bar covers the k-points, the corrections and the three relaxations, and leaves out strain between images and the functional. An exchange adds and removes nothing, so the pair costs 0.92 eV under any conditions.

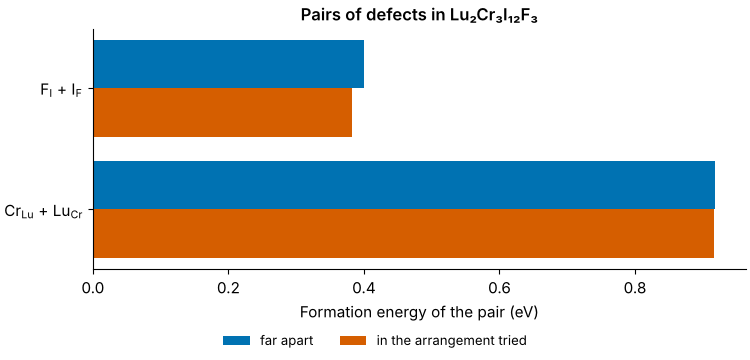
Each neutral pair's formation energy with its two defects far apart, and with the second on the nearest site of its kind to the first one's chosen site, which needn't be the closest pair in the crystal. The difference is their binding energy. A subscript is the site.

One arrangement of each pair was tried: the first defect on its chosen site, and the second on the nearest to that, which needn't be its own best. Another may bind more strongly.
